# Photoelasticity: Ca3Sc2P4O16, polymorph F1

The nominal charges in Ca3Sc2P4O16 are Ca +2, Sc +3, P +5 and O -2.

The state of this polymorph that was run is F1-1.

The modes are from r²SCAN+rVV10, and the response to a field from r²SCAN, in our DFT code.

A strain changes the refractive indices. The photoelastic tensor p is the slope of the inverse of ε∞ against the strain.

The relaxed cell was strained in each of the six ways, in both senses, with the atoms held at their fractional places. The stress in GPa, positive in tension, and the forces in eV/Å are from r²SCAN+rVV10 on a mesh of 6×3×2 k-points. ε∞ is from r²SCAN on a mesh of 4×3×2. Shears are engineering strains, and tensors are listed as xx, yy, zz, yz, xz and xy. Our DFT code returned:

```
strain xx +1%
stress 3.1510 0.9040 1.0271 -0.0269 -0.0384 0.1357
ε∞ 2.897115 2.896378 2.934392 0.001450 -0.011985 -0.005631
O1 -0.09696 -0.00575 -0.00011
O2 -0.00501 -0.01083 0.00737
O3 0.06241 -0.04327 -0.07554
O4 -0.06799 -0.11456 0.02613
O5 -0.05790 -0.04760 0.00778
O6 0.05410 -0.00819 -0.01455
O7 -0.06602 0.03181 -0.04655
O8 -0.01788 -0.01666 -0.01064
O9 -0.02614 -0.01349 -0.06318
O10 -0.22316 0.15412 -0.04995
O11 -0.35938 -0.12599 0.03957
O12 -0.06643 -0.00663 -0.00917
O13 0.08696 0.01749 0.11071
O14 0.52317 -0.08827 -0.01774
O15 0.41908 0.11524 -0.07040
O16 0.13045 0.13063 -0.02071
O17 0.08880 0.00004 0.02587
O18 -0.05119 -0.00353 0.08874
O19 0.10854 -0.04681 -0.11727
O20 0.15184 -0.03500 0.13658
O21 -0.00115 -0.02886 0.01528
O22 0.07416 0.01751 0.10424
O23 -0.05702 0.04025 0.00968
O24 -0.03357 -0.00575 -0.00065
O25 -0.10080 -0.03813 -0.12931
O26 -0.61115 0.09719 0.01156
O27 -0.40456 -0.15969 0.03042
O28 0.01459 0.00743 -0.01418
O29 -0.28777 -0.15972 -0.01474
O30 0.08246 0.03123 -0.10424
O31 0.30361 0.13896 -0.01594
O32 0.45145 0.15670 0.05478
P1 -0.15459 -0.05447 0.20293
P2 -0.18707 -0.27652 0.00553
P3 0.10804 0.20549 -0.13386
P4 -0.26145 0.24880 0.12055
P5 -0.00490 -0.07949 -0.00008
P6 0.34878 -0.19031 0.02065
P7 0.14398 0.24393 -0.07960
P8 0.06029 0.21600 0.05152
Ca1 -0.01653 -0.01777 -0.01350
Ca2 0.05091 -0.00516 0.04616
Ca3 -0.01916 -0.02439 -0.05430
Ca4 0.04665 -0.04963 -0.02551
Ca5 0.02926 -0.02337 0.02599
Ca6 0.01277 -0.04873 -0.03969
Sc1 -0.06925 -0.03418 -0.01243
Sc2 -0.03662 -0.04901 0.02746
Sc3 -0.06679 -0.01718 -0.01181
Sc4 -0.00189 -0.02387 -0.02388

strain xx -1%
stress -3.3376 -0.9620 -1.0892 0.0309 0.0427 -0.1490
ε∞ 2.876751 2.907278 2.943503 0.001353 -0.009754 -0.009311
O1 0.09682 0.00590 0.00281
O2 0.00318 0.01302 -0.00479
O3 -0.06026 0.04127 0.07640
O4 0.06758 0.11842 -0.02626
O5 0.06463 0.04524 -0.00946
O6 -0.05176 0.00861 0.01292
O7 0.06482 -0.03459 0.04642
O8 0.01769 0.01837 0.01116
O9 0.02104 0.01703 0.06159
O10 0.23070 -0.16367 0.05423
O11 0.38981 0.14139 -0.04462
O12 0.06717 0.00639 0.00933
O13 -0.08331 -0.02295 -0.11257
O14 -0.57430 0.09956 0.02069
O15 -0.45746 -0.12898 0.08183
O16 -0.13286 -0.13788 0.02058
O17 -0.08818 0.00051 -0.02505
O18 0.04780 0.00756 -0.09113
O19 -0.10643 0.04509 0.11943
O20 -0.15181 0.03347 -0.14074
O21 0.00064 0.02494 -0.01575
O22 -0.07049 -0.02261 -0.10597
O23 0.05720 -0.03876 -0.00947
O24 0.03356 0.00781 -0.00065
O25 0.10302 0.04236 0.13640
O26 0.66896 -0.10924 -0.01414
O27 0.43495 0.17758 -0.03446
O28 -0.01400 -0.00855 0.01259
O29 0.30952 0.17536 0.01711
O30 -0.07855 -0.03652 0.10485
O31 -0.33190 -0.15500 0.01813
O32 -0.48438 -0.17246 -0.05973
P1 0.18635 0.06623 -0.22657
P2 0.21251 0.30403 -0.00566
P3 -0.13243 -0.22000 0.14533
P4 0.30875 -0.26658 -0.12586
P5 0.02689 0.09387 0.00191
P6 -0.40210 0.20937 -0.02015
P7 -0.16910 -0.26299 0.08664
P8 -0.07761 -0.23304 -0.05503
Ca1 0.01755 0.02042 0.01456
Ca2 -0.05442 0.00627 -0.04989
Ca3 0.02042 0.02561 0.05750
Ca4 -0.05304 0.05407 0.02946
Ca5 -0.03503 0.02564 -0.02572
Ca6 -0.01516 0.05170 0.04098
Sc1 0.07132 0.03609 0.01273
Sc2 0.03567 0.04968 -0.02725
Sc3 0.06712 0.01592 0.01246
Sc4 -0.00105 0.02503 0.02285

strain yy +1%
stress 0.9073 3.1983 0.9708 0.0020 -0.0799 -0.0041
ε∞ 2.882380 2.909949 2.935386 0.001409 -0.011267 -0.007736
O1 -0.07290 -0.08578 0.09669
O2 -0.04801 0.15678 0.10440
O3 0.04524 -0.12485 -0.09556
O4 -0.14774 -0.36765 0.08703
O5 0.08824 -0.59476 0.06881
O6 0.05230 -0.09394 -0.10342
O7 0.00251 0.11443 -0.05916
O8 -0.05516 0.51204 -0.08403
O9 0.01415 0.00374 0.00557
O10 -0.17846 0.22775 -0.05853
O11 -0.04686 -0.06381 0.00576
O12 -0.05780 0.14553 0.15738
O13 -0.00606 -0.00761 0.01441
O14 0.02752 0.03623 -0.00213
O15 0.04618 0.07329 -0.02232
O16 0.20694 0.29933 -0.07050
O17 0.03672 0.01314 0.03564
O18 -0.02547 0.02689 0.02680
O19 0.04899 -0.10360 -0.06911
O20 0.04123 -0.06786 0.03243
O21 0.01841 -0.48681 0.13152
O22 -0.00486 -0.02299 0.00228
O23 -0.15602 0.42752 0.03247
O24 -0.11208 0.42850 -0.03947
O25 0.02750 0.00971 -0.01067
O26 -0.02042 0.00809 -0.00168
O27 -0.06427 -0.09426 0.00816
O28 0.04063 -0.07635 -0.12200
O29 -0.08701 -0.14974 -0.00450
O30 -0.00605 0.01895 -0.00600
O31 0.08193 0.14232 -0.00102
O32 0.10068 0.08029 0.01893
P1 0.00711 0.25999 -0.21252
P2 0.08100 -0.06020 0.04060
P3 0.01688 -0.37541 0.10696
P4 0.15829 0.00244 -0.12557
P5 -0.09111 0.33594 -0.08340
P6 -0.19596 -0.07778 0.09914
P7 0.06304 -0.31981 0.09921
P8 0.13121 -0.30979 -0.06724
Ca1 0.01361 0.02841 0.02752
Ca2 0.03177 -0.00280 0.00344
Ca3 0.01532 0.00525 0.03873
Ca4 -0.03152 0.08418 0.03066
Ca5 0.02575 0.01733 -0.02300
Ca6 0.01420 0.02305 0.03806
Sc1 -0.00343 0.00398 0.03584
Sc2 -0.02544 -0.02580 -0.06484
Sc3 -0.00739 0.02833 0.00964
Sc4 0.00660 -0.00188 -0.03142

strain yy -1%
stress -0.9585 -3.4168 -1.0240 0.0041 0.0842 0.0047
ε∞ 2.891006 2.894014 2.942455 0.001427 -0.010474 -0.007164
O1 0.07461 0.08550 -0.09673
O2 0.05057 -0.16269 -0.10810
O3 -0.04693 0.12724 0.09916
O4 0.16396 0.39060 -0.09033
O5 -0.09843 0.64832 -0.07637
O6 -0.05512 0.08740 0.10469
O7 -0.00458 -0.11468 0.05712
O8 0.06233 -0.56034 0.09208
O9 -0.01668 -0.00295 -0.00693
O10 0.19201 -0.23425 0.06318
O11 0.04802 0.06567 -0.00666
O12 0.06107 -0.14063 -0.16820
O13 0.00728 0.01010 -0.01223
O14 -0.02490 -0.04053 0.00282
O15 -0.04449 -0.07786 0.02458
O16 -0.22697 -0.31016 0.07447
O17 -0.03832 -0.02152 -0.03119
O18 0.02453 -0.02679 -0.02658
O19 -0.04834 0.10468 0.06871
O20 -0.03862 0.06703 -0.03032
O21 -0.02172 0.52904 -0.14375
O22 0.00530 0.02750 0.00060
O23 0.17297 -0.46604 -0.03448
O24 0.12448 -0.47196 0.04198
O25 -0.03069 -0.01129 0.01083
O26 0.01798 -0.00758 0.00097
O27 0.06537 0.09706 -0.01014
O28 -0.04500 0.06687 0.12311
O29 0.09213 0.15589 0.00688
O30 0.00770 -0.01691 0.00258
O31 -0.08274 -0.14958 0.00211
O32 -0.10183 -0.07758 -0.01858
P1 -0.00534 -0.30075 0.23090
P2 -0.09047 0.07220 -0.04800
P3 -0.02085 0.42976 -0.11945
P4 -0.17486 -0.01166 0.14040
P5 0.10343 -0.38603 0.09294
P6 0.21226 0.09439 -0.10835
P7 -0.07257 0.36895 -0.10895
P8 -0.15052 0.35195 0.07562
Ca1 -0.01618 -0.03345 -0.03180
Ca2 -0.03347 0.00412 -0.00587
Ca3 -0.01536 -0.00679 -0.03967
Ca4 0.03462 -0.09316 -0.03283
Ca5 -0.02615 -0.01900 0.02628
Ca6 -0.01543 -0.02683 -0.04226
Sc1 -0.00008 -0.00864 -0.03776
Sc2 0.02707 0.02111 0.07148
Sc3 0.00526 -0.03043 -0.00922
Sc4 -0.00639 0.00470 0.03120

strain zz +1%
stress 1.0267 0.9694 3.1873 0.0725 0.0282 -0.1802
ε∞ 2.881731 2.899477 2.946981 0.002450 -0.009662 -0.009066
O1 -0.13258 -0.11661 0.29634
O2 -0.03204 0.14724 0.24100
O3 0.11431 -0.18090 -0.33329
O4 0.02094 -0.04825 0.06976
O5 0.03336 -0.02133 0.01972
O6 0.06395 -0.15080 -0.27103
O7 -0.11992 0.13466 -0.40555
O8 -0.04731 0.00415 -0.06351
O9 -0.14303 0.04815 -0.43124
O10 0.01503 0.04910 -0.02333
O11 -0.01823 0.01932 -0.04442
O12 -0.03573 0.15988 0.22713
O13 0.13803 -0.02799 0.29647
O14 -0.00657 -0.00584 0.03556
O15 0.03388 -0.00005 0.05656
O16 -0.01015 0.04973 -0.02473
O17 0.11969 -0.12974 0.44085
O18 -0.14103 0.09824 0.34945
O19 0.13939 -0.15079 -0.25802
O20 0.17170 -0.11470 0.30678
O21 0.03132 -0.04896 0.04963
O22 0.14400 -0.00535 0.36473
O23 -0.05291 -0.00943 0.00340
O24 -0.05363 0.00950 -0.02559
O25 -0.14828 0.00149 -0.30140
O26 0.01874 0.01068 0.01592
O27 0.00094 0.02433 -0.05722
O28 0.04505 -0.15815 -0.33174
O29 0.00397 0.02573 0.08313
O30 0.14511 0.00270 -0.35755
O31 0.03770 0.01945 -0.01459
O32 -0.02011 0.00471 0.01946
P1 0.19398 -0.16939 -0.01222
P2 0.07698 0.29452 -0.02742
P3 -0.18266 0.17795 0.05229
P4 0.14995 -0.22791 0.08238
P5 0.27486 -0.17834 0.05539
P6 -0.14368 0.26001 -0.12373
P7 -0.24361 0.09199 0.00159
P8 -0.24759 0.07570 -0.04022
Ca1 -0.01544 0.02994 0.00566
Ca2 0.01288 0.00858 0.02497
Ca3 -0.01161 -0.00440 0.00525
Ca4 0.01501 0.01332 -0.01366
Ca5 -0.01486 0.01280 -0.01788
Ca6 -0.00443 -0.01382 -0.00527
Sc1 -0.04342 -0.02515 0.05854
Sc2 -0.05921 -0.00725 0.09181
Sc3 -0.05690 -0.00345 -0.08099
Sc4 -0.01591 0.02474 0.01079

strain zz -1%
stress -1.0900 -1.0256 -3.3955 -0.0791 -0.0371 0.1971
ε∞ 2.891715 2.904086 2.931166 0.000410 -0.012052 -0.005883
O1 0.14456 0.12531 -0.31604
O2 0.03310 -0.15785 -0.25234
O3 -0.12392 0.19782 0.34955
O4 -0.02486 0.04783 -0.07455
O5 -0.03362 0.02034 -0.01952
O6 -0.06655 0.16209 0.28766
O7 0.13380 -0.14353 0.43613
O8 0.04832 -0.00110 0.07095
O9 0.15733 -0.05012 0.45934
O10 -0.01960 -0.04868 0.02580
O11 0.01016 -0.02420 0.05228
O12 0.03751 -0.17409 -0.23349
O13 -0.15189 0.02807 -0.31810
O14 0.01055 0.00375 -0.03780
O15 -0.02857 0.00265 -0.06453
O16 0.01350 -0.04996 0.02386
O17 -0.13065 0.14246 -0.47598
O18 0.15241 -0.10504 -0.36955
O19 -0.14868 0.16541 0.26643
O20 -0.18422 0.12642 -0.31984
O21 -0.03198 0.04735 -0.04857
O22 -0.16038 0.00421 -0.39331
O23 0.05385 0.01408 -0.00542
O24 0.05489 -0.00644 0.02839
O25 0.16192 -0.00019 0.31891
O26 -0.02591 -0.00903 -0.01898
O27 -0.00945 -0.02796 0.06373
O28 -0.04863 0.17337 0.35557
O29 -0.01034 -0.02949 -0.09050
O30 -0.16016 -0.00383 0.38363
O31 -0.03315 -0.01789 0.01473
O32 0.02621 -0.00308 -0.02113
P1 -0.21403 0.18287 0.00824
P2 -0.08448 -0.32391 0.02657
P3 0.20679 -0.19293 -0.05632
P4 -0.16494 0.25288 -0.09664
P5 -0.30293 0.18962 -0.06182
P6 0.15896 -0.28668 0.14281
P7 0.27208 -0.10133 0.00553
P8 0.27498 -0.08334 0.03737
Ca1 0.01800 -0.03627 -0.00590
Ca2 -0.01108 -0.00880 -0.03009
Ca3 0.01313 0.00460 -0.00445
Ca4 -0.01730 -0.01681 0.01500
Ca5 0.01606 -0.01308 0.01945
Ca6 0.00310 0.01563 0.00550
Sc1 0.04537 0.02570 -0.05742
Sc2 0.06397 0.00924 -0.09706
Sc3 0.05982 0.00187 0.08627
Sc4 0.01694 -0.02794 -0.01437

strain yz +2%
stress -0.0840 -0.0503 0.0945 2.4170 -0.3692 -0.1576
ε∞ 2.886009 2.903361 2.940842 0.012353 -0.012765 -0.007961
O1 0.17105 0.30701 -0.37319
O2 -0.11431 0.27151 0.36545
O3 0.13676 -0.27270 -0.38636
O4 0.05362 0.17795 -0.17138
O5 -0.00136 0.15933 -0.16459
O6 0.11527 -0.30550 -0.35378
O7 0.10824 -0.23687 0.33396
O8 0.02654 -0.23173 0.15639
O9 0.07045 -0.07201 0.09587
O10 0.10965 -0.14619 0.15160
O11 0.02706 0.03740 0.04110
O12 -0.08215 0.36765 0.42256
O13 -0.03848 0.11300 -0.02407
O14 -0.00376 -0.01789 -0.01292
O15 -0.05221 -0.05612 0.01178
O16 -0.09104 -0.16462 0.17334
O17 -0.13364 0.18917 -0.34077
O18 -0.14282 0.11692 0.22397
O19 0.16160 -0.20321 -0.36732
O20 -0.17888 0.15927 -0.28858
O21 -0.02770 0.30253 -0.19065
O22 -0.03273 0.10069 -0.01864
O23 -0.04414 0.11155 0.07044
O24 0.06120 -0.12069 0.09632
O25 0.00124 -0.07829 -0.00904
O26 0.01281 0.00869 0.03101
O27 0.01327 0.02757 0.00356
O28 0.04049 -0.32583 -0.41324
O29 -0.01836 -0.01568 -0.00194
O30 0.02181 -0.09584 0.00315
O31 0.00128 -0.00328 0.08200
O32 0.03722 0.05557 0.02486
P1 0.23018 -0.46407 -0.35088
P2 -0.25719 0.04826 0.72006
P3 -0.12449 0.24846 0.25822
P4 -0.06355 -0.24554 -0.52542
P5 0.11592 -0.18056 -0.34233
P6 0.08355 0.16528 0.61131
P7 -0.18692 0.24135 0.18758
P8 0.20615 -0.17895 0.14604
Ca1 -0.00475 0.06344 0.07373
Ca2 -0.01972 -0.00979 0.00159
Ca3 0.04974 0.09677 -0.07352
Ca4 -0.00258 0.05164 0.04389
Ca5 -0.03183 -0.06280 0.02421
Ca6 0.00201 0.09899 -0.03136
Sc1 -0.16837 0.15034 -0.01313
Sc2 0.00977 -0.11477 -0.05071
Sc3 -0.05470 0.05700 0.03686
Sc4 0.00876 -0.12442 0.11293

strain yz -2%
stress 0.0314 -0.0470 -0.2092 -2.4332 0.3811 0.1696
ε∞ 2.887865 2.901124 2.937808 -0.009547 -0.008907 -0.007024
O1 -0.15277 -0.29553 0.35032
O2 0.12505 -0.28971 -0.39290
O3 -0.15134 0.28952 0.41510
O4 -0.05362 -0.17044 0.16780
O5 -0.00376 -0.15494 0.16733
O6 -0.13036 0.33115 0.38619
O7 -0.09881 0.22788 -0.31499
O8 -0.02066 0.22540 -0.15523
O9 -0.07085 0.06819 -0.09723
O10 -0.10658 0.14007 -0.14941
O11 -0.03172 -0.04046 -0.04023
O12 0.09272 -0.40711 -0.46072
O13 0.03758 -0.10969 0.02386
O14 0.00647 0.01164 0.01608
O15 0.05366 0.05807 -0.01760
O16 0.08962 0.15589 -0.17182
O17 0.12303 -0.18484 0.31848
O18 0.14927 -0.11750 -0.23054
O19 -0.17475 0.21268 0.38007
O20 0.16858 -0.15563 0.28323
O21 0.02550 -0.29024 0.19274
O22 0.03216 -0.09599 0.02029
O23 0.05311 -0.10475 -0.06317
O24 -0.05217 0.12403 -0.10028
O25 -0.00351 0.07332 0.01186
O26 -0.01473 -0.00682 -0.02987
O27 -0.01934 -0.03171 -0.00333
O28 -0.04603 0.34710 0.45455
O29 0.01494 0.01161 -0.00009
O30 -0.02177 0.09966 -0.00703
O31 0.00350 0.00799 -0.08278
O32 -0.03822 -0.05334 -0.02318
P1 -0.24513 0.47057 0.38612
P2 0.24371 -0.09631 -0.73079
P3 0.13843 -0.25464 -0.28514
P4 0.04586 0.29060 0.54126
P5 -0.12490 0.17697 0.35388
P6 -0.06205 -0.20700 -0.62347
P7 0.20023 -0.23970 -0.20302
P8 -0.19882 0.18539 -0.13932
Ca1 0.00814 -0.06067 -0.07905
Ca2 0.01749 0.01340 -0.00390
Ca3 -0.05362 -0.09776 0.06548
Ca4 0.00527 -0.04760 -0.03914
Ca5 0.03417 0.06260 -0.01747
Ca6 -0.00054 -0.10496 0.02158
Sc1 0.16522 -0.14408 -0.00206
Sc2 -0.00540 0.12007 0.05881
Sc3 0.05594 -0.06233 -0.03774
Sc4 -0.00822 0.11994 -0.11358

strain xz +2%
stress -0.1429 -0.1915 -0.0098 -0.3733 2.5785 -0.0660
ε∞ 2.886457 2.901553 2.937986 -0.001583 -0.002142 -0.007332
O1 0.10287 0.18410 -0.33473
O2 0.10045 -0.12150 -0.13225
O3 -0.20025 0.13682 0.27968
O4 0.05784 0.05091 -0.01572
O5 0.01884 -0.00316 0.04766
O6 -0.10794 0.10219 0.13690
O7 -0.18986 0.10722 -0.29045
O8 -0.02780 0.01401 -0.07612
O9 -0.25093 0.08899 -0.36690
O10 -0.11479 0.09543 -0.08448
O11 0.13584 0.04345 -0.09469
O12 0.04083 -0.09849 -0.08399
O13 0.27619 -0.05120 0.39011
O14 -0.05541 0.01141 0.07913
O15 -0.19835 -0.08224 0.11069
O16 -0.05095 -0.08222 0.04806
O17 0.13937 -0.12104 0.27384
O18 0.29505 -0.14846 -0.38688
O19 -0.30623 0.17017 0.39253
O20 0.33030 -0.16455 0.43568
O21 0.04790 -0.05673 0.04792
O22 0.27906 -0.02169 0.41607
O23 0.02128 -0.06984 -0.09435
O24 -0.00069 0.06835 -0.07551
O25 -0.36660 0.01002 -0.41732
O26 0.02325 0.00234 -0.09339
O27 0.08016 0.03243 -0.03626
O28 -0.08635 0.04678 0.10080
O29 -0.05528 -0.04119 -0.03010
O30 -0.30069 0.01434 0.45956
O31 -0.03739 -0.01381 0.10318
O32 0.11208 0.03624 0.06758
P1 0.46669 0.29885 0.50552
P2 -0.01355 -0.24180 0.17090
P3 -0.34643 -0.13894 -0.47724
P4 0.25573 -0.06010 0.31967
P5 -0.01394 0.13719 0.70806
P6 0.05602 0.08165 -0.30149
P7 -0.18311 -0.23093 -0.65705
P8 0.16884 0.23770 -0.67013
Ca1 -0.03529 0.01586 0.00877
Ca2 0.12368 -0.00714 0.04292
Ca3 -0.11929 0.06592 0.00141
Ca4 -0.03596 -0.01082 0.04997
Ca5 0.05540 -0.01984 -0.03582
Ca6 -0.09773 -0.00053 -0.00860
Sc1 -0.01291 -0.21033 -0.07980
Sc2 0.08817 0.02020 -0.14335
Sc3 -0.05457 -0.05637 -0.16376
Sc4 -0.01363 -0.01965 -0.04622

strain xz -2%
stress 0.0186 0.1367 -0.1405 0.3767 -2.5978 0.0787
ε∞ 2.887357 2.902294 2.940384 0.004362 -0.019692 -0.007671
O1 -0.09770 -0.18012 0.33118
O2 -0.10591 0.11835 0.13321
O3 0.19247 -0.12773 -0.26592
O4 -0.06878 -0.05508 0.01440
O5 -0.01765 0.00272 -0.04789
O6 0.10715 -0.10023 -0.13797
O7 0.19748 -0.11566 0.30659
O8 0.02810 -0.01187 0.07688
O9 0.26429 -0.09236 0.40088
O10 0.10740 -0.09695 0.07937
O11 -0.12822 -0.04528 0.09935
O12 -0.03845 0.09650 0.08634
O13 -0.29423 0.05284 -0.42489
O14 0.06185 -0.01128 -0.09101
O15 0.18555 0.08181 -0.11567
O16 0.05930 0.07986 -0.05563
O17 -0.14474 0.12645 -0.28287
O18 -0.27460 0.13598 0.35500
O19 0.28928 -0.15488 -0.36902
O20 -0.35537 0.17917 -0.46492
O21 -0.04776 0.05493 -0.04765
O22 -0.29870 0.02217 -0.45405
O23 -0.01950 0.07184 0.09252
O24 0.00169 -0.06596 0.07600
O25 0.39330 -0.00851 0.45596
O26 -0.02979 -0.00519 0.09242
O27 -0.08080 -0.03575 0.04528
O28 0.08838 -0.04759 -0.10309
O29 0.05013 0.03801 0.01903
O30 0.27730 -0.01431 -0.42118
O31 0.04131 0.01567 -0.10418
O32 -0.10240 -0.03737 -0.06122
P1 -0.49162 -0.27532 -0.54477
P2 0.00941 0.24352 -0.16295
P3 0.36686 0.11716 0.50852
P4 -0.26605 0.06358 -0.34032
P5 -0.03796 -0.10785 -0.71086
P6 -0.04936 -0.08400 0.30941
P7 0.21577 0.20911 0.67344
P8 -0.12678 -0.26013 0.66318
Ca1 0.03593 -0.01990 -0.01073
Ca2 -0.12631 0.00273 -0.05962
Ca3 0.12146 -0.05948 0.01670
Ca4 0.03729 0.00808 -0.05176
Ca5 -0.05440 0.01983 0.02834
Ca6 0.10226 0.00632 0.02343
Sc1 0.02307 0.21260 0.08048
Sc2 -0.08439 -0.01662 0.13826
Sc3 0.06551 0.05501 0.17200
Sc4 0.01887 0.01519 0.04994

strain xy +2%
stress 0.2214 -0.0605 -0.4049 -0.1590 -0.0687 2.3311
ε∞ 2.891277 2.896564 2.938617 -0.000410 -0.010015 0.003282
O1 -0.06792 -0.15634 0.12570
O2 0.04147 -0.11249 -0.07882
O3 -0.13050 0.12055 0.15502
O4 -0.30345 -0.34317 0.04240
O5 -0.20224 0.18791 -0.01029
O6 -0.07836 0.08222 0.12816
O7 0.11928 -0.04030 0.12295
O8 0.06929 -0.10346 0.03724
O9 -0.01072 -0.02795 0.05017
O10 0.38646 -0.48255 0.08540
O11 -0.31162 -0.17809 0.05468
O12 0.04759 -0.12142 -0.11134
O13 0.03907 0.07139 -0.05484
O14 -0.24992 0.16116 0.00235
O15 0.29496 0.19022 -0.08304
O16 0.33441 0.42420 -0.08225
O17 -0.04913 0.07042 -0.14493
O18 0.04255 -0.10197 -0.13443
O19 -0.13738 0.12648 0.14875
O20 -0.10533 0.12545 -0.16089
O21 -0.13516 0.03844 -0.01941
O22 0.05290 0.05901 -0.03524
O23 0.15069 -0.33304 -0.04856
O24 0.08836 -0.21751 0.04161
O25 -0.06578 -0.00907 -0.00263
O26 0.26946 -0.16830 -0.00190
O27 -0.37658 -0.21651 0.02104
O28 -0.03188 0.10073 0.02195
O29 -0.38682 -0.27433 -0.04006
O30 0.07498 0.05059 0.00239
O31 0.38448 0.24733 -0.02264
O32 0.33674 0.30132 0.03515
P1 -0.16846 0.02499 0.21553
P2 -0.60262 0.15270 -0.14904
P3 0.43032 0.00674 -0.13425
P4 0.53912 0.29284 -0.02675
P5 -0.23664 -0.16009 0.15468
P6 -0.41960 -0.26242 0.07362
P7 0.50237 0.13238 -0.18707
P8 0.48794 0.29529 0.23230
Ca1 -0.01612 0.03237 -0.01728
Ca2 0.00555 0.07299 -0.04874
Ca3 -0.05259 0.01324 0.05046
Ca4 -0.09694 -0.06778 0.02419
Ca5 -0.04906 0.04687 -0.01373
Ca6 -0.11328 0.03665 -0.00165
Sc1 -0.08189 -0.00029 -0.22394
Sc2 -0.09876 -0.03579 0.00103
Sc3 -0.05346 -0.03408 -0.02844
Sc4 -0.06580 -0.01750 0.03539

strain xy -2%
stress -0.3482 -0.0438 0.3492 0.1682 0.0762 -2.3550
ε∞ 2.882817 2.907745 2.939535 0.003215 -0.011752 -0.018231
O1 0.07365 0.15442 -0.12524
O2 -0.04724 0.11245 0.07898
O3 0.13558 -0.12196 -0.15244
O4 0.32178 0.37678 -0.04659
O5 0.20067 -0.17816 0.00893
O6 0.07809 -0.08185 -0.12781
O7 -0.12424 0.03610 -0.12348
O8 -0.06964 0.10691 -0.03592
O9 0.00039 0.02771 -0.05536
O10 -0.34624 0.45127 -0.07729
O11 0.33560 0.18733 -0.06118
O12 -0.04373 0.12190 0.10961
O13 -0.03063 -0.07217 0.05902
O14 0.23481 -0.16270 -0.00033
O15 -0.30460 -0.19634 0.09012
O16 -0.35822 -0.45802 0.09016
O17 0.04853 -0.07556 0.14688
O18 -0.05047 0.10412 0.13415
O19 0.14420 -0.12572 -0.14356
O20 0.10979 -0.12718 0.15635
O21 0.13902 -0.03964 0.01548
O22 -0.04304 -0.06322 0.03868
O23 -0.14610 0.31895 0.04582
O24 -0.08851 0.21426 -0.04167
O25 0.05498 0.00744 0.00005
O26 -0.25400 0.16853 0.00051
O27 0.40712 0.22827 -0.02519
O28 0.03247 -0.09881 -0.02024
O29 0.42265 0.29418 0.04481
O30 -0.06418 -0.05601 -0.00717
O31 -0.41165 -0.26734 0.02510
O32 -0.37572 -0.31659 -0.03644
P1 0.17701 -0.02080 -0.21618
P2 0.60064 -0.10076 0.14879
P3 -0.45402 -0.01720 0.13377
P4 -0.55374 -0.32942 0.02919
P5 0.26112 0.16737 -0.14727
P6 0.43707 0.29576 -0.08003
P7 -0.53139 -0.14642 0.18214
P8 -0.52502 -0.30717 -0.22612
Ca1 0.01531 -0.03177 0.01328
Ca2 -0.00908 -0.07621 0.04830
Ca3 0.05278 -0.01304 -0.05132
Ca4 0.10027 0.07535 -0.02258
Ca5 0.03688 -0.04335 0.01570
Ca6 0.10517 -0.02761 -0.00247
Sc1 0.09195 0.00595 0.21902
Sc2 0.09811 0.04100 0.00155
Sc3 0.05356 0.03755 0.02494
Sc4 0.06218 0.02142 -0.03550
```

For the strain xx, ε∞ xx has the slope (2.897115 − 2.876751)/0.02 = 1.0182. The slope of the inverse is −ε∞⁻¹ (slope) ε∞⁻¹. Here and for the indices, ε∞ is the unstrained one of the permittivity's run, from a mesh of 4×3×2, whose xx, yy, zz, yz, xz and xy are 2.8868, 2.9014, 2.9388, 0.0012, -0.0109, -0.0076. With the light's pairs xx, yy, zz, yz, xz and xy as rows and the strains as columns, and averaged over the symmetry, p with the atoms held is:

```
-0.122   0.052   0.060   0.006   0.002  -0.026
 0.065  -0.095   0.027  -0.007   0.002   0.033
 0.053   0.041  -0.092  -0.009   0.007   0.003
-0.001   0.000  -0.012  -0.064   0.017   0.010
 0.013   0.005  -0.014   0.011  -0.052  -0.005
-0.022   0.003   0.019   0.003  -0.001  -0.064
```

The strain's forces shift the atoms by the inverse of the force constants times those forces, and the Raman tensors turn the shifts into a further change of ε∞, 4π/V times their product. That adds:

```
 0.173   0.109   0.120  -0.006   0.011   0.004
 0.106   0.154   0.120  -0.012   0.014  -0.033
 0.112   0.086   0.107   0.004   0.007   0.002
 0.015  -0.002   0.007   0.037  -0.014  -0.016
-0.008  -0.011   0.007  -0.010   0.053   0.002
 0.021   0.023  -0.011  -0.001   0.003   0.022
```

So the whole tensor is:

```
 0.051   0.161   0.180  -0.001   0.014  -0.022
 0.171   0.059   0.147  -0.018   0.017   0.000
 0.164   0.127   0.016  -0.005   0.014   0.004
 0.014  -0.001  -0.005  -0.027   0.003  -0.006
 0.005  -0.006  -0.008   0.001   0.001  -0.003
-0.001   0.026   0.008   0.002   0.002  -0.042
```

The strain xx was repeated from a mesh of 6×3×2, which returned these values of ε∞ for its two senses:

```
2.897564 2.896447 2.934411 0.001457 -0.011975 -0.005552
2.877220 2.907347 2.943521 0.001359 -0.009743 -0.009233
```

Its largest entry is p₁₃ = 0.180. The tests of the frequencies move the ions' part by up to 0.0002, and the Raman tensors' error by up to 0.0011. That repeat moves its column by up to 0.0001. In quadrature, and rounded up, that is ±0.002. The cutoff and the size of the strains weren't tested.

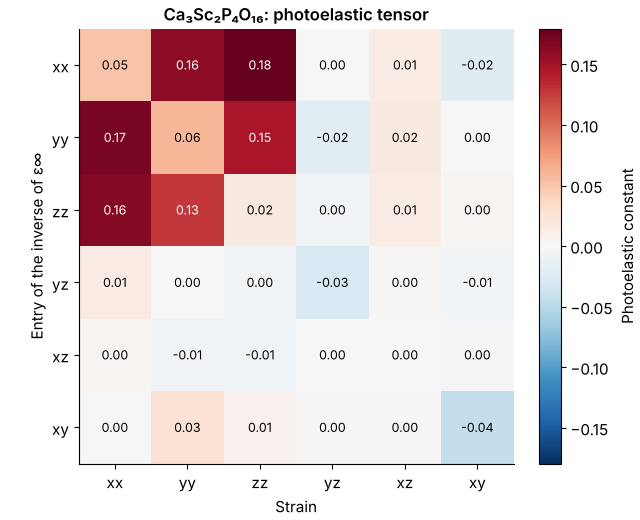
The photoelastic constants of polymorph F1 of Ca3Sc2P4O16, with the atoms free: the change of each entry of the inverse of ε∞ for each strain.

The same stresses and forces give the elastic constants in GPa, with the atoms free:

```
130.4   50.5   51.2    5.0  -14.4    4.9
 50.5  147.1   62.3    7.8   -8.2    2.6
 51.2   62.3  150.2    1.1  -10.7    6.2
  5.0    7.8    1.1   52.2    2.4   -1.1
-14.4   -8.2  -10.7    2.4   54.9   -0.7
  4.9    2.6    6.2   -1.1   -0.7   39.0
```

Their inverse gives the strains for a pressure of 1 GPa as -0.5210, -0.3728, -0.3593, 0.1287, -0.2657, 0.1463%. Through p, ε∞ then changes by 0.01317, 0.01437 and 0.01229 along x, y and z, and over 2n that is 0.00388, 0.00422 and 0.00359 in the index for each GPa.

Sound bends light in proportion to n⁶p²/ρv³. The density ρ is 3098 kg/m³, and the speed v of a compression along each axis, taken as √(C/ρ) with that axis's own constant, is 6488, 6892 and 6964 m/s. With the light's polarisation as rows and the sound's direction as columns, the figures in 10⁻¹⁵ s³/kg are:

```
0.07  0.62  0.74
0.84  0.08  0.51
0.81  0.40  0.01
```

That leaves out the coupling to shear waves along an axis of low symmetry.

The error bars are numerical, and rounded up. They leave out the functional's own error, which is usually the larger, and all effects of temperature.

These are this log's own runs. The modes and the unstrained crystal's tensors are from those of the earlier logs, whose wall times name their builds.

```
Our DFT code, r²SCAN+rVV10, the stress and forces of a strained cell: 50 atoms (P1 at rest), 6×3×2 k-points, 500 eV, 18 s (median of 12 runs) on one NVIDIA H100 GPU
Our DFT code, r²SCAN, ε∞ of a strained cell: 50 atoms (P1 at rest), 4×3×2 k-points, 500 eV, 88 s (median of 12 runs) on one NVIDIA H100 GPU; the unmoved cell's ε∞ took 4 s, but in a newer build
Our DFT code, r²SCAN, ε∞ of a strained cell, from a finer mesh: 50 atoms (P1 at rest), 6×3×2 k-points, 500 eV, 116 s (median of 2 runs) on one NVIDIA H100 GPU
```
